# Valence photoemission: MgGa2Ge20, polymorph F1

MgGa2Ge20 is treated as an alloy, with no charges.

An X-ray ejects a valence electron from close to a nucleus, where its orbital is much as in the free atom. So the spectrum is the density of filled states, with each element's s, p, d and f parts weighted by that atomic shell's cross-section: I(E) = Σ (σ/s) × D(E), with s the share that is explained below. The weights fall at different rates as the photons harden, so two photon energies tell the orbitals apart.

The states are from r²SCAN, at a cutoff of 500 eV, on the structure that r²SCAN+rVV10 relaxed, and are repeated in LAK, a meta-GGA of another design, for an error bar. Their energies are Kohn–Sham levels, which put localised bands at too small a binding energy. Spin–orbit splitting, satellites, lifetimes and the angle of emission are left out. Spectra are broadened to 0.6 eV at half height.

A cross-section is for a whole electron, while D(E) counts only the part of each state that lies inside the atoms' spheres. So each cross-section is divided by the share of the free atom's orbital that lies inside the same sphere. That is rough where the share is small, as for a cation's empty outer shells.

Nothing bound by more than 34 eV is shown.

Ordering of polymorph F1: F1-1, R3m, 23 atoms, standing for orderings with 98% of the polymorph's weight at 300 K. Taken as metals: MgGa2Ge20, Ga.

For reference, Ge, Ga and Mg2Ge are relaxed in the same way and put through the same calculation. They made up the lowest mixture of competing phases at 0 K in the learned potential of the structure search. DFT may favour another mixture, so a sample that split could hold other phases, with other spectra.

The cross-sections are calculated for free atoms in their ground configurations, in the Hartree–Fock–Slater model, without relativity. For each electron of a shell l they are σ = (4π²αω/3)[l R(l − 1)² + (l + 1) R(l + 1)²]/(2l + 1), with R the radial dipole integral to the continuum. Each orbital is given the cross-section of the element's outermost shell of that kind. Where the filled s or p shell beneath is in the valence too, states within 6 eV of that deep band's peak are given the deep shell's cross-section instead. A d or f part with no such shell in the valence is mostly the neighbours' tails, and gets no weight.

| Shell | Level in the free atom (eV) | Barns per electron at 1.5 keV | Barns per electron at 6 keV | Radius set for the sphere (Å) | Share inside it |
| --- | --- | --- | --- | --- | --- |
| Mg 3s | -6.9 | 190 | 5.1 | 1.41 | 0.42 |
| Mg 3p | -3.6 | 13.9 | 0.0991 | 1.41 | 0.15 |
| Ga 4s | -11.4 | 585 | 32.7 | 1.22 | 0.576 |
| Ga 4p | -4.9 | 236 | 5.33 | 1.22 | 0.267 |
| Ga 3d | -27.8 | 1440 | 7.24 | 1.22 | 0.994 |
| Ge 4s | -14.4 | 744 | 42.5 | 1.2 | 0.66 |
| Ge 4p | -6.4 | 382 | 9.03 | 1.2 | 0.387 |
| Ge 3d | -39.4 | 1880 | 9.91 | 1.2 | 0.997 |

## MgGa2Ge20, polymorph F1, ordering F1-1

In r²SCAN, on a 11×11×1 mesh, the Fermi level is at 3.0124 eV. The settings and the last cycles are below, and then, as a sample of VASP's projections, those of the highest filled band at the first k-point. The atoms are 1 Mg, 2 Ga, 20 Ge, in that order.

```
ENCUT = 500
ISMEAR = 0
SIGMA = 0.1
METAGGA = R2SCAN
LORBIT = 1
RWIGS = 1.41 1.22 1.2

       N       E                     dE             d eps       ncg     rms          rms(c)
DAV:  78    -0.304878256055E+03   -0.13567E-03   -0.51821E-04 14864   0.221E-01    0.553E-01
DAV:  79    -0.304878235987E+03    0.20068E-04   -0.28482E-05  8096   0.399E-02
   1 F= -.30487824E+03 E0= -.30487472E+03  d E =-.704092E-02

band   151 # energy    2.88768645 # occ.  1.92211420
ion      s     py     pz     px    dxy    dyz    dz2    dxz  x2-y2    tot
    1  0.000  0.000  0.000  0.000  0.000  0.000  0.000  0.000  0.000  0.000
    2  0.000  0.003  0.000  0.001  0.000  0.000  0.000  0.000  0.000  0.005
    3  0.000  0.004  0.000  0.001  0.000  0.000  0.000  0.000  0.000  0.005
    4  0.000  0.020  0.000  0.004  0.000  0.001  0.000  0.000  0.002  0.029
    5  0.000  0.052  0.000  0.011  0.001  0.001  0.000  0.000  0.003  0.068
    6  0.000  0.012  0.000  0.003  0.000  0.001  0.000  0.000  0.001  0.017
    7  0.000  0.008  0.000  0.002  0.000  0.000  0.000  0.000  0.000  0.011
    8  0.000  0.006  0.000  0.001  0.000  0.000  0.000  0.000  0.000  0.008
    9  0.000  0.003  0.000  0.001  0.000  0.000  0.000  0.000  0.000  0.004
   10  0.000  0.005  0.000  0.001  0.000  0.000  0.000  0.000  0.000  0.007
   11  0.000  0.001  0.000  0.000  0.000  0.000  0.000  0.000  0.000  0.002
   12  0.000  0.004  0.000  0.001  0.000  0.000  0.000  0.000  0.001  0.006
   13  0.000  0.000  0.000  0.000  0.000  0.000  0.000  0.000  0.000  0.000
   14  0.000  0.013  0.000  0.003  0.000  0.000  0.000  0.000  0.000  0.017
   15  0.000  0.000  0.000  0.000  0.000  0.000  0.000  0.000  0.000  0.001
   16  0.000  0.032  0.000  0.007  0.000  0.000  0.000  0.000  0.001  0.040
   17  0.000  0.027  0.000  0.006  0.000  0.001  0.000  0.000  0.002  0.037
   18  0.000  0.006  0.000  0.001  0.000  0.001  0.000  0.000  0.001  0.009
   19  0.000  0.051  0.000  0.011  0.001  0.001  0.000  0.000  0.003  0.067
   20  0.000  0.048  0.000  0.010  0.001  0.002  0.000  0.000  0.002  0.062
   21  0.000  0.051  0.000  0.011  0.001  0.001  0.000  0.000  0.003  0.067
   22  0.000  0.020  0.000  0.004  0.000  0.000  0.000  0.000  0.001  0.025
   23  0.000  0.037  0.000  0.008  0.000  0.001  0.000  0.000  0.002  0.048
tot    0.000  0.405  0.000  0.086  0.005  0.011  0.000  0.002  0.023  0.533
```

In LAK, on a 11×11×1 mesh, the Fermi level is at 3.3860 eV. The settings and the last cycles are below, and then, as a sample of VASP's projections, those of the highest filled band at the first k-point. The atoms are 1 Mg, 2 Ga, 20 Ge, in that order.

```
ENCUT = 500
ISMEAR = 0
SIGMA = 0.1
METAGGA = LAK
LORBIT = 1
RWIGS = 1.41 1.22 1.2

       N       E                     dE             d eps       ncg     rms          rms(c)
DAV:  53     0.274954807695E+03   -0.33887E-04   -0.19497E-05  8824   0.464E-02    0.987E-02
DAV:  54     0.274954784707E+03   -0.22987E-04   -0.12127E-05  6960   0.490E-02
   1 F= 0.27495478E+03 E0= 0.27495759E+03  d E =-.560438E-02

band   152 # energy    3.32391138 # occ.  1.61997655
ion      s     py     pz     px    dxy    dyz    dz2    dxz  x2-y2    tot
    1  0.005  0.000  0.000  0.000  0.000  0.000  0.002  0.000  0.000  0.007
    2  0.003  0.000  0.013  0.000  0.000  0.000  0.003  0.000  0.000  0.019
    3  0.003  0.000  0.013  0.000  0.000  0.000  0.003  0.000  0.000  0.019
    4  0.000  0.000  0.023  0.000  0.000  0.000  0.002  0.000  0.000  0.025
    5  0.000  0.000  0.025  0.000  0.000  0.000  0.002  0.000  0.000  0.027
    6  0.000  0.000  0.022  0.000  0.000  0.000  0.002  0.000  0.000  0.024
    7  0.000  0.000  0.023  0.000  0.000  0.000  0.002  0.000  0.000  0.025
    8  0.007  0.000  0.015  0.000  0.000  0.000  0.001  0.000  0.000  0.022
    9  0.000  0.000  0.025  0.000  0.000  0.000  0.002  0.000  0.000  0.027
   10  0.006  0.000  0.015  0.000  0.000  0.000  0.001  0.000  0.000  0.022
   11  0.000  0.000  0.025  0.000  0.000  0.000  0.002  0.000  0.000  0.027
   12  0.000  0.000  0.023  0.000  0.000  0.000  0.002  0.000  0.000  0.025
   13  0.000  0.000  0.021  0.000  0.000  0.000  0.003  0.000  0.000  0.024
   14  0.000  0.000  0.023  0.000  0.000  0.000  0.002  0.000  0.000  0.025
   15  0.000  0.000  0.021  0.000  0.000  0.000  0.002  0.000  0.000  0.024
   16  0.000  0.000  0.022  0.000  0.000  0.000  0.002  0.000  0.000  0.024
   17  0.000  0.000  0.023  0.000  0.000  0.000  0.002  0.000  0.000  0.025
   18  0.000  0.000  0.023  0.000  0.000  0.000  0.002  0.000  0.000  0.025
   19  0.000  0.000  0.020  0.000  0.000  0.000  0.002  0.000  0.000  0.022
   20  0.000  0.000  0.019  0.000  0.000  0.000  0.002  0.000  0.000  0.022
   21  0.000  0.000  0.025  0.000  0.000  0.000  0.002  0.000  0.000  0.027
   22  0.000  0.000  0.023  0.000  0.000  0.000  0.002  0.000  0.000  0.025
   23  0.000  0.000  0.022  0.000  0.000  0.000  0.002  0.000  0.000  0.024
tot    0.026  0.000  0.464  0.000  0.000  0.000  0.048  0.000  0.000  0.538
```

The filled states of r²SCAN, per eV and atom, summed from VASP's projections with a Gaussian of standard deviation 0.15 eV, and the two spectra in barns per eV and atom, are below. Rows with next to no filled states are left out.

| Binding energy (eV) | Mg s | Mg p | Ga s | Ga p | Ga d | Ge s | Ge p | Ge d | At 1.5 keV | At 6 keV |
| --- | --- | --- | --- | --- | --- | --- | --- | --- | --- | --- |
| -0.2 | 0.000 | 0.000 | 0.000 | 0.000 | 0.000 | 0.000 | 0.002 | 0.000 | 7.25 | 0.181 |
| 0.0 | 0.001 | 0.000 | 0.001 | 0.001 | 0.000 | 0.001 | 0.010 | 0.001 | 16.5 | 0.391 |
| 0.2 | 0.001 | 0.000 | 0.001 | 0.002 | 0.000 | 0.001 | 0.021 | 0.002 | 28.3 | 0.641 |
| 0.4 | 0.000 | 0.000 | 0.000 | 0.003 | 0.000 | 0.000 | 0.031 | 0.002 | 42.9 | 0.952 |
| 0.6 | 0.000 | 0.000 | 0.000 | 0.005 | 0.001 | 0.001 | 0.051 | 0.003 | 61.6 | 1.37 |
| 0.8 | 0.000 | 0.000 | 0.000 | 0.004 | 0.001 | 0.001 | 0.064 | 0.004 | 85.1 | 1.91 |
| 1.0 | 0.000 | 0.001 | 0.001 | 0.006 | 0.001 | 0.002 | 0.094 | 0.006 | 116 | 2.64 |
| 1.2 | 0.000 | 0.001 | 0.001 | 0.008 | 0.001 | 0.004 | 0.127 | 0.007 | 152 | 3.52 |
| 1.4 | 0.000 | 0.001 | 0.001 | 0.010 | 0.001 | 0.006 | 0.157 | 0.008 | 192 | 4.48 |
| 1.6 | 0.001 | 0.002 | 0.002 | 0.012 | 0.001 | 0.008 | 0.197 | 0.009 | 231 | 5.44 |
| 1.8 | 0.001 | 0.002 | 0.002 | 0.015 | 0.001 | 0.009 | 0.223 | 0.010 | 263 | 6.26 |
| 2.0 | 0.001 | 0.003 | 0.002 | 0.017 | 0.001 | 0.012 | 0.250 | 0.010 | 283 | 6.82 |
| 2.2 | 0.001 | 0.003 | 0.003 | 0.014 | 0.001 | 0.016 | 0.240 | 0.009 | 286 | 6.97 |
| 2.4 | 0.001 | 0.003 | 0.003 | 0.013 | 0.001 | 0.014 | 0.232 | 0.008 | 278 | 6.83 |
| 2.6 | 0.001 | 0.004 | 0.002 | 0.012 | 0.001 | 0.012 | 0.227 | 0.008 | 272 | 6.69 |
| 2.8 | 0.001 | 0.004 | 0.002 | 0.011 | 0.001 | 0.014 | 0.225 | 0.007 | 272 | 6.78 |
| 3.0 | 0.001 | 0.005 | 0.003 | 0.012 | 0.001 | 0.019 | 0.236 | 0.007 | 276 | 7.02 |
| 3.2 | 0.002 | 0.005 | 0.003 | 0.013 | 0.001 | 0.023 | 0.234 | 0.007 | 270 | 7.02 |
| 3.4 | 0.002 | 0.004 | 0.003 | 0.011 | 0.001 | 0.024 | 0.197 | 0.006 | 249 | 6.62 |
| 3.6 | 0.002 | 0.004 | 0.004 | 0.010 | 0.001 | 0.024 | 0.169 | 0.005 | 226 | 6.12 |
| 3.8 | 0.002 | 0.003 | 0.004 | 0.008 | 0.001 | 0.021 | 0.161 | 0.004 | 212 | 5.81 |
| 4.0 | 0.002 | 0.002 | 0.004 | 0.007 | 0.001 | 0.023 | 0.163 | 0.004 | 204 | 5.68 |
| 4.2 | 0.004 | 0.003 | 0.004 | 0.008 | 0.001 | 0.029 | 0.151 | 0.004 | 187 | 5.36 |
| 4.4 | 0.005 | 0.002 | 0.005 | 0.007 | 0.001 | 0.026 | 0.111 | 0.003 | 149 | 4.43 |
| 4.6 | 0.006 | 0.001 | 0.004 | 0.006 | 0.001 | 0.015 | 0.053 | 0.002 | 103 | 3.26 |
| 4.8 | 0.004 | 0.001 | 0.005 | 0.004 | 0.000 | 0.018 | 0.023 | 0.001 | 73.2 | 2.65 |
| 5.0 | 0.002 | 0.001 | 0.006 | 0.003 | 0.000 | 0.029 | 0.020 | 0.001 | 66.7 | 2.72 |
| 5.2 | 0.002 | 0.000 | 0.005 | 0.002 | 0.000 | 0.033 | 0.021 | 0.002 | 69.8 | 2.99 |
| 5.4 | 0.002 | 0.000 | 0.004 | 0.002 | 0.000 | 0.037 | 0.021 | 0.002 | 74.1 | 3.25 |
| 5.6 | 0.001 | 0.001 | 0.008 | 0.002 | 0.000 | 0.041 | 0.022 | 0.002 | 76.9 | 3.43 |
| 5.8 | 0.000 | 0.000 | 0.009 | 0.002 | 0.000 | 0.038 | 0.019 | 0.001 | 77.3 | 3.5 |
| 6.0 | 0.000 | 0.001 | 0.008 | 0.001 | 0.000 | 0.039 | 0.019 | 0.001 | 80.3 | 3.67 |
| 6.2 | 0.000 | 0.001 | 0.010 | 0.002 | 0.000 | 0.043 | 0.022 | 0.002 | 92.5 | 4.25 |
| 6.4 | 0.001 | 0.001 | 0.015 | 0.002 | 0.000 | 0.054 | 0.028 | 0.002 | 115 | 5.28 |
| 6.6 | 0.001 | 0.001 | 0.021 | 0.003 | 0.000 | 0.076 | 0.038 | 0.003 | 134 | 6.22 |
| 6.8 | 0.001 | 0.001 | 0.015 | 0.002 | 0.000 | 0.077 | 0.035 | 0.002 | 140 | 6.51 |
| 7.0 | 0.001 | 0.001 | 0.009 | 0.001 | 0.000 | 0.071 | 0.028 | 0.002 | 142 | 6.69 |
| 7.2 | 0.002 | 0.001 | 0.012 | 0.002 | 0.000 | 0.089 | 0.036 | 0.002 | 161 | 7.61 |
| 7.4 | 0.002 | 0.001 | 0.014 | 0.002 | 0.000 | 0.112 | 0.046 | 0.003 | 191 | 9.06 |
| 7.6 | 0.002 | 0.001 | 0.010 | 0.002 | 0.000 | 0.141 | 0.052 | 0.003 | 212 | 10.2 |
| 7.8 | 0.001 | 0.000 | 0.005 | 0.001 | 0.000 | 0.146 | 0.047 | 0.003 | 211 | 10.2 |
| 8.0 | 0.000 | 0.000 | 0.003 | 0.001 | 0.000 | 0.132 | 0.035 | 0.003 | 190 | 9.32 |
| 8.2 | 0.000 | 0.000 | 0.002 | 0.001 | 0.000 | 0.109 | 0.025 | 0.002 | 161 | 8.04 |
| 8.4 | 0.000 | 0.000 | 0.002 | 0.001 | 0.001 | 0.097 | 0.018 | 0.002 | 136 | 6.84 |
| 8.6 | 0.000 | 0.000 | 0.002 | 0.002 | 0.001 | 0.085 | 0.014 | 0.002 | 111 | 5.61 |
| 8.8 | 0.000 | 0.000 | 0.002 | 0.002 | 0.001 | 0.056 | 0.008 | 0.001 | 84.7 | 4.33 |
| 9.0 | 0.000 | 0.000 | 0.002 | 0.001 | 0.000 | 0.032 | 0.004 | 0.001 | 75 | 3.87 |
| 9.2 | 0.000 | 0.000 | 0.007 | 0.001 | 0.001 | 0.067 | 0.009 | 0.001 | 90.2 | 4.69 |
| 9.4 | 0.000 | 0.000 | 0.008 | 0.001 | 0.001 | 0.087 | 0.011 | 0.001 | 109 | 5.71 |
| 9.6 | 0.000 | 0.000 | 0.006 | 0.001 | 0.001 | 0.079 | 0.009 | 0.001 | 122 | 6.42 |
| 9.8 | 0.000 | 0.000 | 0.006 | 0.001 | 0.001 | 0.106 | 0.012 | 0.002 | 141 | 7.41 |
| 10.0 | 0.000 | 0.000 | 0.005 | 0.001 | 0.001 | 0.124 | 0.013 | 0.002 | 164 | 8.67 |
| 10.2 | 0.000 | 0.001 | 0.005 | 0.001 | 0.001 | 0.143 | 0.013 | 0.002 | 189 | 10 |
| 10.4 | 0.000 | 0.002 | 0.006 | 0.001 | 0.001 | 0.170 | 0.014 | 0.002 | 215 | 11.5 |
| 10.6 | 0.001 | 0.002 | 0.007 | 0.002 | 0.002 | 0.187 | 0.014 | 0.002 | 235 | 12.6 |
| 10.8 | 0.001 | 0.002 | 0.007 | 0.002 | 0.001 | 0.203 | 0.014 | 0.002 | 241 | 13 |
| 11.0 | 0.001 | 0.001 | 0.006 | 0.001 | 0.001 | 0.186 | 0.012 | 0.002 | 227 | 12.2 |
| 11.2 | 0.001 | 0.001 | 0.005 | 0.001 | 0.001 | 0.154 | 0.010 | 0.001 | 201 | 10.9 |
| 11.4 | 0.001 | 0.001 | 0.004 | 0.001 | 0.001 | 0.143 | 0.009 | 0.001 | 174 | 9.49 |
| 11.6 | 0.001 | 0.001 | 0.004 | 0.001 | 0.001 | 0.116 | 0.006 | 0.001 | 150 | 8.22 |
| 11.8 | 0.001 | 0.000 | 0.004 | 0.000 | 0.000 | 0.103 | 0.005 | 0.000 | 132 | 7.23 |
| 12.0 | 0.001 | 0.000 | 0.004 | 0.000 | 0.000 | 0.101 | 0.004 | 0.000 | 117 | 6.45 |
| 12.2 | 0.001 | 0.000 | 0.003 | 0.000 | 0.000 | 0.079 | 0.003 | 0.000 | 101 | 5.63 |
| 12.4 | 0.001 | 0.000 | 0.003 | 0.000 | 0.000 | 0.073 | 0.002 | 0.000 | 85.6 | 4.78 |
| 12.6 | 0.001 | 0.000 | 0.002 | 0.000 | 0.000 | 0.058 | 0.001 | 0.000 | 68.6 | 3.84 |
| 12.8 | 0.000 | 0.000 | 0.001 | 0.000 | 0.000 | 0.042 | 0.001 | 0.000 | 48.9 | 2.75 |
| 13.0 | 0.000 | 0.000 | 0.000 | 0.000 | 0.000 | 0.023 | 0.000 | 0.000 | 28.7 | 1.62 |
| 13.2 | 0.000 | 0.000 | 0.000 | 0.000 | 0.000 | 0.006 | 0.000 | 0.000 | 12.6 | 0.714 |
| 15.0 | 0.000 | 0.000 | 0.000 | 0.000 | 0.001 | 0.000 | 0.000 | 0.000 | 128 | 0.65 |
| 15.2 | 0.000 | 0.000 | 0.000 | 0.000 | 0.078 | 0.000 | 0.000 | 0.000 | 575 | 2.93 |
| 15.4 | 0.000 | 0.000 | 0.000 | 0.000 | 0.962 | 0.001 | 0.001 | 0.001 | 1410 | 7.24 |
| 15.6 | 0.000 | 0.000 | 0.000 | 0.000 | 2.187 | 0.004 | 0.002 | 0.001 | 1900 | 9.75 |
| 15.8 | 0.000 | 0.000 | 0.000 | 0.000 | 0.928 | 0.003 | 0.001 | 0.001 | 1400 | 7.18 |
| 16.0 | 0.000 | 0.000 | 0.000 | 0.000 | 0.074 | 0.000 | 0.000 | 0.000 | 562 | 2.9 |
| 16.2 | 0.000 | 0.000 | 0.000 | 0.000 | 0.001 | 0.000 | 0.000 | 0.000 | 124 | 0.639 |
| 24.6 | 0.000 | 0.000 | 0.000 | 0.000 | 0.000 | 0.000 | 0.000 | 0.001 | 334 | 1.76 |
| 24.8 | 0.000 | 0.000 | 0.000 | 0.000 | 0.000 | 0.000 | 0.000 | 0.084 | 2040 | 10.8 |
| 25.0 | 0.000 | 0.000 | 0.000 | 0.000 | 0.000 | 0.000 | 0.000 | 1.747 | 7400 | 39 |
| 25.2 | 0.000 | 0.000 | 0.000 | 0.000 | 0.000 | 0.001 | 0.000 | 9.140 | 16200 | 85.7 |
| 25.4 | 0.000 | 0.000 | 0.000 | 0.000 | 0.000 | 0.002 | 0.001 | 16.167 | 22100 | 117 |
| 25.6 | 0.000 | 0.000 | 0.000 | 0.000 | 0.000 | 0.001 | 0.001 | 12.279 | 18900 | 99.8 |
| 25.8 | 0.000 | 0.000 | 0.000 | 0.000 | 0.000 | 0.000 | 0.000 | 3.334 | 10000 | 52.9 |
| 26.0 | 0.000 | 0.000 | 0.000 | 0.000 | 0.000 | 0.000 | 0.000 | 0.231 | 3220 | 17 |
| 26.2 | 0.000 | 0.000 | 0.000 | 0.000 | 0.000 | 0.000 | 0.000 | 0.003 | 611 | 3.23 |

The peaks at 1.5 keV are below. A peak's place in LAK is the energy that has the same share of the electrons above it.

| Phase | Binding energy (eV) | In LAK (eV) | Height (b/eV per atom) | Made of |
| --- | --- | --- | --- | --- |
| F1-1 | 2.1 ± 0.1 | 2.2 | 286 | Ge p 82% |
| F1-1 | 7.7 ± 0.1 | 7.8 | 215 | Ge s 71%, Ge p 21% |
| F1-1 | 10.8 ± 0.1 | 10.9 | 241 | Ge s 89% |
| F1-1 | 15.6 ± 0.1 | 15.7 | 1900 | Ga d 100% |
| F1-1 | 25.4 ± 0.1 | 25.5 | 22100 | Ge d 100% |

## Ge, a competing phase

In r²SCAN, on a 8×8×8 mesh, the highest filled level is at 2.7497 eV. The settings and the last cycles are below, and then, as a sample of VASP's projections, those of the highest filled band at the first k-point. The atoms are 2 Ge, in that order.

```
ENCUT = 500
ISMEAR = 0
SIGMA = 0.03
METAGGA = R2SCAN
LORBIT = 1
RWIGS = 1.2

       N       E                     dE             d eps       ncg     rms          rms(c)
DAV:   6    -0.277436852608E+02    0.27160E-05   -0.52619E-07  1184   0.125E-02    0.716E-03
DAV:   7    -0.277436870935E+02   -0.18328E-05   -0.19509E-07   928   0.736E-03
   1 F= -.27743687E+02 E0= -.27743687E+02  d E =-.110958E-22

band    14 # energy    2.74972720 # occ.  2.00000000
ion      s     py     pz     px    dxy    dyz    dz2    dxz  x2-y2    tot
    1  0.000  0.088  0.076  0.087  0.007  0.008  0.000  0.008  0.000  0.275
    2  0.000  0.088  0.076  0.087  0.007  0.008  0.000  0.008  0.000  0.275
tot    0.000  0.176  0.152  0.173  0.014  0.016  0.000  0.017  0.000  0.550
```

In LAK, on a 8×8×8 mesh, the highest filled level is at 3.0144 eV. The settings and the last cycles are below, and then, as a sample of VASP's projections, those of the highest filled band at the first k-point. The atoms are 2 Ge, in that order.

```
ENCUT = 500
ISMEAR = 0
SIGMA = 0.03
METAGGA = LAK
LORBIT = 1
RWIGS = 1.2

       N       E                     dE             d eps       ncg     rms          rms(c)
DAV:   8     0.249040464598E+02    0.12941E-04   -0.51470E-07   848   0.109E-02    0.736E-04
DAV:   9     0.249040477488E+02    0.12890E-05   -0.31664E-07   824   0.143E-02
   1 F= 0.24904048E+02 E0= 0.24904048E+02  d E =-.915433E-11

band    14 # energy    3.01441304 # occ.  1.99999999
ion      s     py     pz     px    dxy    dyz    dz2    dxz  x2-y2    tot
    1  0.000  0.113  0.019  0.116  0.002  0.011  0.000  0.011  0.000  0.272
    2  0.000  0.113  0.019  0.116  0.002  0.011  0.000  0.011  0.000  0.272
tot    0.000  0.226  0.038  0.232  0.004  0.023  0.000  0.022  0.000  0.545
```

The filled states of r²SCAN, per eV and atom, summed from VASP's projections with a Gaussian of standard deviation 0.15 eV, and the two spectra in barns per eV and atom, are below. Rows with next to no filled states are left out.

| Binding energy (eV) | Ge s | Ge p | Ge d | At 1.5 keV | At 6 keV |
| --- | --- | --- | --- | --- | --- |
| -0.2 | 0.000 | 0.003 | 0.000 | 7.69 | 0.161 |
| 0.0 | 0.000 | 0.011 | 0.001 | 21.6 | 0.454 |
| 0.2 | 0.000 | 0.039 | 0.003 | 42.7 | 0.902 |
| 0.4 | 0.000 | 0.071 | 0.006 | 57.4 | 1.22 |
| 0.6 | 0.000 | 0.033 | 0.003 | 66 | 1.41 |
| 0.8 | 0.000 | 0.077 | 0.005 | 87.3 | 1.88 |
| 1.0 | 0.000 | 0.126 | 0.008 | 112 | 2.45 |
| 1.2 | 0.000 | 0.078 | 0.004 | 143 | 3.18 |
| 1.4 | 0.004 | 0.187 | 0.010 | 205 | 4.66 |
| 1.6 | 0.008 | 0.291 | 0.015 | 260 | 5.94 |
| 1.8 | 0.004 | 0.237 | 0.012 | 266 | 6.14 |
| 2.0 | 0.006 | 0.193 | 0.009 | 269 | 6.44 |
| 2.2 | 0.028 | 0.285 | 0.013 | 298 | 7.45 |
| 2.4 | 0.032 | 0.272 | 0.012 | 316 | 8.06 |
| 2.6 | 0.020 | 0.256 | 0.010 | 322 | 8.14 |
| 2.8 | 0.024 | 0.302 | 0.012 | 335 | 8.3 |
| 3.0 | 0.015 | 0.350 | 0.011 | 319 | 7.76 |
| 3.2 | 0.004 | 0.227 | 0.006 | 257 | 6.21 |
| 3.4 | 0.007 | 0.112 | 0.003 | 220 | 5.56 |
| 3.6 | 0.034 | 0.232 | 0.007 | 249 | 6.64 |
| 3.8 | 0.038 | 0.282 | 0.009 | 269 | 7.32 |
| 4.0 | 0.025 | 0.155 | 0.005 | 245 | 6.87 |
| 4.2 | 0.049 | 0.173 | 0.006 | 223 | 6.47 |
| 4.4 | 0.035 | 0.189 | 0.006 | 189 | 5.53 |
| 4.6 | 0.014 | 0.077 | 0.002 | 124 | 3.74 |
| 4.8 | 0.026 | 0.022 | 0.002 | 66.6 | 2.27 |
| 5.0 | 0.013 | 0.008 | 0.001 | 38.1 | 1.53 |
| 5.2 | 0.008 | 0.003 | 0.000 | 42 | 1.87 |
| 5.4 | 0.048 | 0.021 | 0.002 | 72.8 | 3.29 |
| 5.6 | 0.081 | 0.040 | 0.004 | 92.4 | 4.16 |
| 5.8 | 0.039 | 0.020 | 0.002 | 80.8 | 3.65 |
| 6.0 | 0.021 | 0.009 | 0.001 | 77.2 | 3.53 |
| 6.2 | 0.081 | 0.034 | 0.003 | 96.8 | 4.46 |
| 6.4 | 0.074 | 0.033 | 0.003 | 100 | 4.63 |
| 6.6 | 0.032 | 0.013 | 0.001 | 93.1 | 4.31 |
| 6.8 | 0.060 | 0.025 | 0.002 | 118 | 5.5 |
| 7.0 | 0.125 | 0.049 | 0.004 | 163 | 7.67 |
| 7.2 | 0.128 | 0.046 | 0.004 | 190 | 8.98 |
| 7.4 | 0.124 | 0.046 | 0.004 | 202 | 9.55 |
| 7.6 | 0.129 | 0.050 | 0.003 | 225 | 10.7 |
| 7.8 | 0.192 | 0.072 | 0.004 | 253 | 12.1 |
| 8.0 | 0.173 | 0.056 | 0.004 | 254 | 12.3 |
| 8.2 | 0.166 | 0.040 | 0.004 | 227 | 11.2 |
| 8.4 | 0.149 | 0.034 | 0.004 | 175 | 8.68 |
| 8.6 | 0.054 | 0.012 | 0.001 | 106 | 5.31 |
| 8.8 | 0.019 | 0.004 | 0.000 | 68.5 | 3.47 |
| 9.0 | 0.057 | 0.010 | 0.001 | 77.5 | 3.97 |
| 9.2 | 0.102 | 0.017 | 0.002 | 87.9 | 4.52 |
| 9.4 | 0.037 | 0.006 | 0.001 | 75.4 | 3.89 |
| 9.6 | 0.031 | 0.004 | 0.001 | 83.5 | 4.36 |
| 9.8 | 0.105 | 0.013 | 0.002 | 135 | 7.11 |
| 10.0 | 0.187 | 0.023 | 0.003 | 184 | 9.7 |
| 10.2 | 0.142 | 0.017 | 0.002 | 199 | 10.5 |
| 10.4 | 0.151 | 0.015 | 0.003 | 211 | 11.2 |
| 10.6 | 0.213 | 0.019 | 0.003 | 232 | 12.4 |
| 10.8 | 0.182 | 0.016 | 0.003 | 244 | 13.1 |
| 11.0 | 0.204 | 0.016 | 0.003 | 256 | 13.8 |
| 11.2 | 0.257 | 0.019 | 0.003 | 250 | 13.5 |
| 11.4 | 0.148 | 0.011 | 0.002 | 206 | 11.2 |
| 11.6 | 0.116 | 0.008 | 0.001 | 166 | 9.03 |
| 11.8 | 0.127 | 0.007 | 0.001 | 155 | 8.49 |
| 12.0 | 0.146 | 0.008 | 0.001 | 148 | 8.16 |
| 12.2 | 0.103 | 0.005 | 0.001 | 124 | 6.87 |
| 12.4 | 0.063 | 0.002 | 0.000 | 102 | 5.65 |
| 12.6 | 0.098 | 0.003 | 0.000 | 92.1 | 5.15 |
| 12.8 | 0.068 | 0.002 | 0.000 | 77.2 | 4.34 |
| 13.0 | 0.044 | 0.001 | 0.000 | 54.9 | 3.09 |
| 13.2 | 0.031 | 0.000 | 0.000 | 33.5 | 1.89 |
| 13.4 | 0.007 | 0.000 | 0.000 | 15.5 | 0.879 |
| 13.6 | 0.001 | 0.000 | 0.000 | 4.72 | 0.268 |
| 24.6 | 0.000 | 0.000 | 0.002 | 643 | 3.4 |
| 24.8 | 0.000 | 0.000 | 0.200 | 3570 | 18.9 |
| 25.0 | 0.000 | 0.001 | 3.539 | 11500 | 60.8 |
| 25.2 | 0.003 | 0.002 | 14.482 | 22100 | 117 |
| 25.4 | 0.004 | 0.003 | 19.140 | 25900 | 137 |
| 25.6 | 0.002 | 0.003 | 10.293 | 18700 | 98.6 |
| 25.8 | 0.000 | 0.001 | 1.715 | 8240 | 43.5 |
| 26.0 | 0.000 | 0.000 | 0.063 | 2170 | 11.5 |

The peaks at 1.5 keV are below. A peak's place in LAK is the energy that has the same share of the electrons above it.

| Phase | Binding energy (eV) | In LAK (eV) | Height (b/eV per atom) | Made of |
| --- | --- | --- | --- | --- |
| Ge | 2.8 ± <0.1 | 2.8 | 335 | Ge p 87% |
| Ge | 3.8 ± 0.1 | 3.7 | 269 | Ge p 81%, Ge s 14% |
| Ge | 7.9 ± 0.1 | 7.8 | 258 | Ge s 75%, Ge p 22% |
| Ge | 11.1 ± <0.1 | 11.1 | 258 | Ge s 92% |
| Ge | 25.4 ± <0.1 | 25.4 | 25900 | Ge d 100% |

## Ga, a competing phase

In r²SCAN, on a 10×10×8 mesh, the Fermi level is at 6.6798 eV. The settings and the last cycles are below, and then, as a sample of VASP's projections, those of the highest filled band at the first k-point. The atoms are 4 Ga, in that order.

```
ENCUT = 500
ISMEAR = 0
SIGMA = 0.1
METAGGA = R2SCAN
LORBIT = 1
RWIGS = 1.22

       N       E                     dE             d eps       ncg     rms          rms(c)
DAV:  10    -0.457839838839E+02   -0.14541E-03   -0.11999E-04 12638   0.284E-02    0.374E-02
DAV:  11    -0.457839810741E+02    0.28098E-05   -0.23269E-06  8668   0.135E-02
   1 F= -.45783981E+02 E0= -.45781596E+02  d E =-.477006E-02

band    26 # energy    5.84887454 # occ.  2.00000000
ion      s     py     pz     px    dxy    dyz    dz2    dxz  x2-y2    tot
    1  0.000  0.102  0.000  0.000  0.000  0.000  0.001  0.000  0.003  0.108
    2  0.000  0.102  0.000  0.000  0.000  0.000  0.001  0.000  0.003  0.108
    3  0.000  0.102  0.000  0.000  0.000  0.000  0.001  0.000  0.003  0.108
    4  0.000  0.102  0.000  0.000  0.000  0.000  0.001  0.000  0.003  0.108
tot    0.000  0.409  0.001  0.000  0.000  0.001  0.005  0.000  0.013  0.430
```

In LAK, on a 10×10×8 mesh, the Fermi level is at 7.0186 eV. The settings and the last cycles are below, and then, as a sample of VASP's projections, those of the highest filled band at the first k-point. The atoms are 4 Ga, in that order.

```
ENCUT = 500
ISMEAR = 0
SIGMA = 0.1
METAGGA = LAK
LORBIT = 1
RWIGS = 1.22

       N       E                     dE             d eps       ncg     rms          rms(c)
DAV:  16     0.542978578302E+02   -0.96156E-05   -0.10009E-06  7612   0.782E-03    0.137E-03
DAV:  17     0.542978613904E+02    0.35602E-05   -0.74423E-07  7699   0.501E-03
   1 F= 0.54297861E+02 E0= 0.54299719E+02  d E =-.371583E-02

band    26 # energy    6.15632486 # occ.  2.00000000
ion      s     py     pz     px    dxy    dyz    dz2    dxz  x2-y2    tot
    1  0.000  0.102  0.000  0.000  0.000  0.000  0.001  0.000  0.003  0.107
    2  0.000  0.102  0.000  0.000  0.000  0.000  0.001  0.000  0.003  0.107
    3  0.000  0.102  0.000  0.000  0.000  0.000  0.001  0.000  0.003  0.107
    4  0.000  0.102  0.000  0.000  0.000  0.000  0.001  0.000  0.003  0.107
tot    0.000  0.408  0.001  0.000  0.000  0.001  0.006  0.000  0.014  0.429
```

The filled states of r²SCAN, per eV and atom, summed from VASP's projections with a Gaussian of standard deviation 0.15 eV, and the two spectra in barns per eV and atom, are below. Rows with next to no filled states are left out.

| Binding energy (eV) | Ga s | Ga p | Ga d | At 1.5 keV | At 6 keV |
| --- | --- | --- | --- | --- | --- |
| -0.4 | 0.000 | 0.001 | 0.000 | 6.4 | 0.167 |
| -0.2 | 0.002 | 0.009 | 0.001 | 22.2 | 0.582 |
| 0.0 | 0.009 | 0.037 | 0.005 | 50.7 | 1.34 |
| 0.2 | 0.017 | 0.067 | 0.008 | 83.8 | 2.22 |
| 0.4 | 0.022 | 0.092 | 0.010 | 110 | 2.9 |
| 0.6 | 0.020 | 0.109 | 0.010 | 126 | 3.28 |
| 0.8 | 0.018 | 0.110 | 0.009 | 138 | 3.6 |
| 1.0 | 0.026 | 0.123 | 0.011 | 158 | 4.2 |
| 1.2 | 0.035 | 0.153 | 0.012 | 185 | 4.99 |
| 1.4 | 0.042 | 0.179 | 0.014 | 201 | 5.46 |
| 1.6 | 0.037 | 0.169 | 0.013 | 192 | 5.21 |
| 1.8 | 0.025 | 0.130 | 0.010 | 170 | 4.62 |
| 2.0 | 0.029 | 0.116 | 0.009 | 158 | 4.43 |
| 2.2 | 0.044 | 0.127 | 0.010 | 155 | 4.56 |
| 2.4 | 0.044 | 0.102 | 0.009 | 145 | 4.43 |
| 2.6 | 0.036 | 0.079 | 0.007 | 133 | 4.22 |
| 2.8 | 0.046 | 0.087 | 0.008 | 133 | 4.37 |
| 3.0 | 0.054 | 0.087 | 0.008 | 139 | 4.72 |
| 3.2 | 0.057 | 0.080 | 0.008 | 143 | 4.99 |
| 3.4 | 0.066 | 0.083 | 0.008 | 143 | 5.12 |
| 3.6 | 0.062 | 0.069 | 0.007 | 136 | 5.01 |
| 3.8 | 0.064 | 0.061 | 0.007 | 123 | 4.7 |
| 4.0 | 0.057 | 0.044 | 0.005 | 110 | 4.38 |
| 4.2 | 0.053 | 0.030 | 0.005 | 110 | 4.52 |
| 4.4 | 0.086 | 0.046 | 0.007 | 123 | 5.17 |
| 4.6 | 0.085 | 0.046 | 0.007 | 131 | 5.58 |
| 4.8 | 0.079 | 0.041 | 0.006 | 132 | 5.63 |
| 5.0 | 0.088 | 0.043 | 0.007 | 131 | 5.66 |
| 5.2 | 0.083 | 0.038 | 0.006 | 130 | 5.66 |
| 5.4 | 0.083 | 0.039 | 0.006 | 133 | 5.81 |
| 5.6 | 0.093 | 0.040 | 0.006 | 143 | 6.29 |
| 5.8 | 0.115 | 0.046 | 0.007 | 149 | 6.63 |
| 6.0 | 0.101 | 0.039 | 0.007 | 138 | 6.16 |
| 6.2 | 0.070 | 0.026 | 0.005 | 119 | 5.34 |
| 6.4 | 0.074 | 0.027 | 0.005 | 112 | 5.09 |
| 6.6 | 0.089 | 0.028 | 0.005 | 115 | 5.3 |
| 6.8 | 0.086 | 0.024 | 0.005 | 117 | 5.43 |
| 7.0 | 0.084 | 0.021 | 0.005 | 119 | 5.56 |
| 7.2 | 0.096 | 0.023 | 0.006 | 125 | 5.88 |
| 7.4 | 0.105 | 0.025 | 0.006 | 128 | 6.04 |
| 7.6 | 0.096 | 0.022 | 0.006 | 121 | 5.73 |
| 7.8 | 0.079 | 0.017 | 0.005 | 110 | 5.24 |
| 8.0 | 0.083 | 0.018 | 0.005 | 103 | 4.93 |
| 8.2 | 0.072 | 0.015 | 0.004 | 101 | 4.84 |
| 8.4 | 0.083 | 0.017 | 0.004 | 103 | 4.97 |
| 8.6 | 0.090 | 0.017 | 0.004 | 103 | 5.01 |
| 8.8 | 0.074 | 0.014 | 0.004 | 97.2 | 4.75 |
| 9.0 | 0.073 | 0.012 | 0.003 | 92.4 | 4.54 |
| 9.2 | 0.073 | 0.012 | 0.003 | 93.3 | 4.62 |
| 9.4 | 0.086 | 0.013 | 0.003 | 96.6 | 4.82 |
| 9.6 | 0.081 | 0.011 | 0.003 | 96.2 | 4.83 |
| 9.8 | 0.079 | 0.010 | 0.003 | 91.9 | 4.65 |
| 10.0 | 0.076 | 0.009 | 0.003 | 84.7 | 4.32 |
| 10.2 | 0.060 | 0.006 | 0.002 | 77.5 | 3.99 |
| 10.4 | 0.071 | 0.006 | 0.002 | 72.6 | 3.77 |
| 10.6 | 0.059 | 0.005 | 0.001 | 65.4 | 3.43 |
| 10.8 | 0.048 | 0.003 | 0.001 | 57.1 | 3.02 |
| 11.0 | 0.050 | 0.003 | 0.001 | 50.5 | 2.7 |
| 11.2 | 0.040 | 0.002 | 0.000 | 43.1 | 2.33 |
| 11.4 | 0.033 | 0.001 | 0.000 | 33.7 | 1.83 |
| 11.6 | 0.022 | 0.000 | 0.000 | 22.7 | 1.24 |
| 11.8 | 0.009 | 0.000 | 0.000 | 11.8 | 0.652 |
| 12.0 | 0.001 | 0.000 | 0.000 | 4.31 | 0.238 |
| 14.4 | 0.000 | 0.000 | 0.001 | 240 | 1.21 |
| 14.6 | 0.000 | 0.000 | 0.079 | 1450 | 7.32 |
| 14.8 | 0.000 | 0.001 | 1.668 | 5140 | 26 |
| 15.0 | 0.004 | 0.003 | 8.319 | 11200 | 56.9 |
| 15.2 | 0.011 | 0.007 | 13.599 | 16200 | 82.1 |
| 15.4 | 0.015 | 0.009 | 13.462 | 16500 | 83.7 |
| 15.6 | 0.010 | 0.007 | 9.325 | 11900 | 60.7 |
| 15.8 | 0.002 | 0.002 | 2.231 | 5810 | 29.5 |
| 16.0 | 0.000 | 0.000 | 0.122 | 1760 | 8.92 |
| 16.2 | 0.000 | 0.000 | 0.001 | 312 | 1.58 |

The peaks at 1.5 keV are below. A peak's place in LAK is the energy that has the same share of the electrons above it.

| Phase | Binding energy (eV) | In LAK (eV) | Height (b/eV per atom) | Made of |
| --- | --- | --- | --- | --- |
| Ga | 1.4 ± <0.1 | 1.4 | 201 | Ga p 72%, Ga s 19% |
| Ga | 5.8 ± 0.1 | 5.9 | 149 | Ga s 69%, Ga p 24% |
| Ga | 7.4 ± 0.1 | 7.5 | 128 | Ga s 78%, Ga p 16% |
| Ga | 15.3 ± 0.1 | 15.4 | 17000 | Ga d 100% |

## Mg2Ge, a competing phase

In r²SCAN, on a 8×8×8 mesh, the highest filled level is at 2.7867 eV. The settings and the last cycles are below, and then, as a sample of VASP's projections, those of the highest filled band at the first k-point. The atoms are 2 Mg, 1 Ge, in that order.

```
ENCUT = 500
ISMEAR = 0
SIGMA = 0.03
METAGGA = R2SCAN
LORBIT = 1
RWIGS = 1.41 1.2

       N       E                     dE             d eps       ncg     rms          rms(c)
DAV:   6    -0.232371689428E+02    0.28055E-05   -0.34329E-05  1488   0.476E-02    0.195E-03
DAV:   7    -0.232371689274E+02    0.15357E-07   -0.66218E-07   800   0.726E-03
   1 F= -.23237169E+02 E0= -.23237169E+02  d E =-.907598E-13

band     9 # energy    2.78674525 # occ.  2.00000000
ion      s     py     pz     px    dxy    dyz    dz2    dxz  x2-y2    tot
    1  0.000  0.006  0.004  0.006  0.012  0.019  0.000  0.018  0.000  0.064
    2  0.000  0.006  0.004  0.006  0.012  0.019  0.000  0.018  0.000  0.064
    3  0.000  0.122  0.078  0.131  0.000  0.000  0.000  0.000  0.000  0.331
tot    0.000  0.133  0.085  0.143  0.023  0.039  0.000  0.036  0.000  0.458
```

In LAK, on a 8×8×8 mesh, the highest filled level is at 2.8984 eV. The settings and the last cycles are below, and then, as a sample of VASP's projections, those of the highest filled band at the first k-point. The atoms are 2 Mg, 1 Ge, in that order.

```
ENCUT = 500
ISMEAR = 0
SIGMA = 0.03
METAGGA = LAK
LORBIT = 1
RWIGS = 1.41 1.2

       N       E                     dE             d eps       ncg     rms          rms(c)
DAV:   9     0.100374521916E+02   -0.31557E-05   -0.46833E-07   752   0.647E-03    0.266E-04
DAV:  10     0.100374534769E+02    0.12853E-05   -0.38706E-08   656   0.229E-03
   1 F= 0.10037453E+02 E0= 0.10037453E+02  d E =-.232923E-26

band     9 # energy    2.89843682 # occ.  2.00000000
ion      s     py     pz     px    dxy    dyz    dz2    dxz  x2-y2    tot
    1  0.000  0.000  0.009  0.007  0.028  0.022  0.000  0.000  0.000  0.066
    2  0.000  0.000  0.009  0.007  0.028  0.022  0.000  0.000  0.000  0.066
    3  0.000  0.002  0.180  0.140  0.000  0.000  0.000  0.000  0.000  0.322
tot    0.000  0.002  0.198  0.154  0.056  0.043  0.000  0.000  0.000  0.453
```

The filled states of r²SCAN, per eV and atom, summed from VASP's projections with a Gaussian of standard deviation 0.15 eV, and the two spectra in barns per eV and atom, are below. Rows with next to no filled states are left out.

| Binding energy (eV) | Mg s | Mg p | Mg d | Ge s | Ge p | Ge d | At 1.5 keV | At 6 keV |
| --- | --- | --- | --- | --- | --- | --- | --- | --- |
| -0.2 | 0.000 | 0.001 | 0.001 | 0.000 | 0.004 | 0.000 | 9.75 | 0.227 |
| 0.0 | 0.000 | 0.004 | 0.006 | 0.000 | 0.023 | 0.000 | 23.8 | 0.553 |
| 0.2 | 0.000 | 0.009 | 0.011 | 0.000 | 0.041 | 0.000 | 41.4 | 0.96 |
| 0.4 | 0.000 | 0.019 | 0.013 | 0.000 | 0.058 | 0.000 | 61.1 | 1.41 |
| 0.6 | 0.001 | 0.029 | 0.016 | 0.000 | 0.074 | 0.000 | 85.8 | 2 |
| 0.8 | 0.005 | 0.054 | 0.023 | 0.002 | 0.115 | 0.001 | 113 | 2.66 |
| 1.0 | 0.008 | 0.066 | 0.024 | 0.003 | 0.128 | 0.001 | 133 | 3.14 |
| 1.2 | 0.013 | 0.067 | 0.021 | 0.006 | 0.120 | 0.001 | 141 | 3.36 |
| 1.4 | 0.015 | 0.081 | 0.020 | 0.005 | 0.126 | 0.001 | 144 | 3.45 |
| 1.6 | 0.022 | 0.086 | 0.018 | 0.004 | 0.126 | 0.001 | 145 | 3.46 |
| 1.8 | 0.027 | 0.085 | 0.015 | 0.004 | 0.118 | 0.001 | 142 | 3.36 |
| 2.0 | 0.024 | 0.095 | 0.012 | 0.004 | 0.117 | 0.001 | 130 | 3.1 |
| 2.2 | 0.016 | 0.068 | 0.008 | 0.005 | 0.078 | 0.001 | 117 | 2.88 |
| 2.4 | 0.037 | 0.053 | 0.009 | 0.009 | 0.074 | 0.001 | 119 | 3.05 |
| 2.6 | 0.069 | 0.069 | 0.014 | 0.013 | 0.106 | 0.002 | 121 | 3.17 |
| 2.8 | 0.045 | 0.043 | 0.008 | 0.007 | 0.064 | 0.001 | 101 | 2.67 |
| 3.0 | 0.028 | 0.019 | 0.004 | 0.005 | 0.032 | 0.000 | 80.7 | 2.19 |
| 3.2 | 0.046 | 0.025 | 0.007 | 0.011 | 0.047 | 0.001 | 82.6 | 2.31 |
| 3.4 | 0.062 | 0.032 | 0.008 | 0.012 | 0.059 | 0.001 | 92.4 | 2.62 |
| 3.6 | 0.059 | 0.027 | 0.007 | 0.012 | 0.053 | 0.000 | 94.5 | 2.7 |
| 3.8 | 0.048 | 0.021 | 0.005 | 0.010 | 0.041 | 0.000 | 102 | 2.91 |
| 4.0 | 0.090 | 0.034 | 0.008 | 0.016 | 0.069 | 0.000 | 124 | 3.51 |
| 4.2 | 0.128 | 0.040 | 0.010 | 0.014 | 0.090 | 0.000 | 139 | 3.82 |
| 4.4 | 0.110 | 0.030 | 0.007 | 0.007 | 0.072 | 0.000 | 123 | 3.3 |
| 4.6 | 0.071 | 0.023 | 0.003 | 0.003 | 0.047 | 0.000 | 86.5 | 2.27 |
| 4.8 | 0.036 | 0.014 | 0.001 | 0.001 | 0.024 | 0.000 | 49.3 | 1.27 |
| 5.0 | 0.012 | 0.005 | 0.000 | 0.000 | 0.008 | 0.000 | 22.1 | 0.562 |
| 5.2 | 0.002 | 0.001 | 0.000 | 0.000 | 0.001 | 0.000 | 7.34 | 0.185 |
| 8.0 | 0.000 | 0.000 | 0.000 | 0.003 | 0.000 | 0.000 | 30.1 | 1.69 |
| 8.2 | 0.001 | 0.007 | 0.002 | 0.047 | 0.000 | 0.000 | 101 | 5.64 |
| 8.4 | 0.007 | 0.029 | 0.008 | 0.204 | 0.000 | 0.000 | 207 | 11.6 |
| 8.6 | 0.020 | 0.040 | 0.011 | 0.291 | 0.001 | 0.000 | 284 | 15.8 |
| 8.8 | 0.032 | 0.033 | 0.008 | 0.264 | 0.001 | 0.000 | 287 | 15.8 |
| 9.0 | 0.033 | 0.022 | 0.005 | 0.194 | 0.001 | 0.000 | 236 | 12.9 |
| 9.2 | 0.029 | 0.012 | 0.003 | 0.125 | 0.001 | 0.000 | 174 | 9.46 |
| 9.4 | 0.029 | 0.008 | 0.002 | 0.100 | 0.001 | 0.000 | 128 | 6.85 |
| 9.6 | 0.023 | 0.004 | 0.001 | 0.065 | 0.000 | 0.000 | 94 | 5 |
| 9.8 | 0.022 | 0.003 | 0.000 | 0.054 | 0.000 | 0.000 | 67.9 | 3.58 |
| 10.0 | 0.014 | 0.001 | 0.000 | 0.032 | 0.000 | 0.000 | 44.1 | 2.31 |
| 10.2 | 0.006 | 0.000 | 0.000 | 0.014 | 0.000 | 0.000 | 22.8 | 1.19 |
| 10.4 | 0.001 | 0.000 | 0.000 | 0.002 | 0.000 | 0.000 | 8.45 | 0.441 |
| 23.6 | 0.000 | 0.000 | 0.000 | 0.000 | 0.000 | 0.007 | 814 | 4.3 |
| 23.8 | 0.000 | 0.000 | 0.000 | 0.000 | 0.000 | 0.438 | 3430 | 18.1 |
| 24.0 | 0.000 | 0.001 | 0.000 | 0.000 | 0.000 | 4.690 | 7820 | 41.3 |
| 24.2 | 0.001 | 0.001 | 0.001 | 0.000 | 0.000 | 8.548 | 9640 | 50.9 |
| 24.4 | 0.000 | 0.000 | 0.000 | 0.000 | 0.000 | 2.654 | 6420 | 33.9 |
| 24.6 | 0.000 | 0.000 | 0.000 | 0.000 | 0.000 | 0.140 | 2310 | 12.2 |
| 24.8 | 0.000 | 0.000 | 0.000 | 0.000 | 0.000 | 0.001 | 450 | 2.37 |

The peaks at 1.5 keV are below. A peak's place in LAK is the energy that has the same share of the electrons above it.

| Phase | Binding energy (eV) | In LAK (eV) | Height (b/eV per atom) | Made of |
| --- | --- | --- | --- | --- |
| Mg2Ge | 1.6 ± 0.1 | 1.7 | 145 | Ge p 83% |
| Mg2Ge | 4.2 ± 0.1 | 4.3 | 139 | Ge p 53%, Mg s 34% |
| Mg2Ge | 8.7 ± <0.1 | 8.7 | 295 | Ge s 95% |
| Mg2Ge | 24.2 ± 0.2 | 24.4 | 9640 | Ge d 100% |

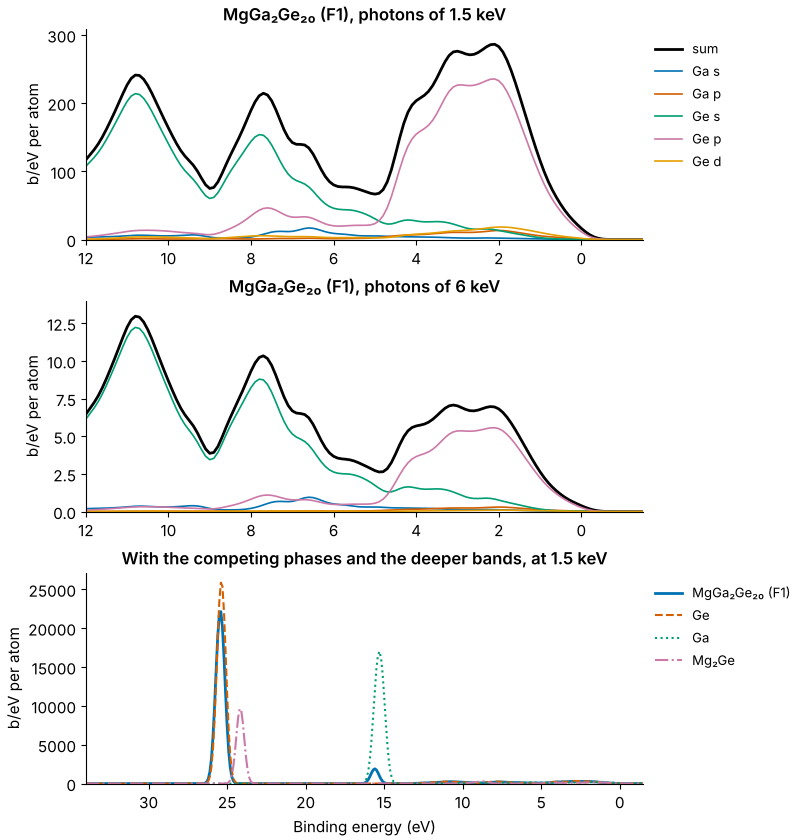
The valence photoemission of MgGa2Ge20 (F1) in r²SCAN without spin–orbit coupling, by orbital at two photon energies, and beside its competing phases. Each crystal's energies are counted from its own valence top, or Fermi level if it has no gap, and lines are drawn 0.6 eV wide. The first two panels are scaled to the upper band, so a deeper peak may run off them.

## Wall times

Each is the whole time from the start to the converged result. Like runs can differ several times over from one machine to another.

```
VASP, r²SCAN, valence states, MgGa2Ge20 (F1-1), 23 atoms, 500 eV, 11×11×1 k-points: 101.0 min on 16 virtual CPU cores (Intel(R) Xeon(R) Processor @ 2.80GHz)
VASP, LAK, valence states, MgGa2Ge20 (F1-1), 23 atoms, 500 eV, 11×11×1 k-points: 148.0 min on 16 virtual CPU cores (Intel(R) Xeon(R) Processor @ 2.80GHz)
VASP, r²SCAN, valence states, Ge, 2 atoms, 500 eV, 8×8×8 k-points: 0.15 min on 16 virtual CPU cores (AMD EPYC)
VASP, LAK, valence states, Ge, 2 atoms, 500 eV, 8×8×8 k-points: 0.25 min on 16 virtual CPU cores (AMD EPYC)
VASP, r²SCAN, valence states, Ga, 4 atoms, 500 eV, 10×10×8 k-points: 0.88 min on 16 virtual CPU cores (AMD EPYC)
VASP, LAK, valence states, Ga, 4 atoms, 500 eV, 10×10×8 k-points: 1.7 min on 16 virtual CPU cores (AMD EPYC)
VASP, r²SCAN, valence states, Mg2Ge, 3 atoms, 500 eV, 8×8×8 k-points: 0.28 min on 16 virtual CPU cores (AMD EPYC)
VASP, LAK, valence states, Mg2Ge, 3 atoms, 500 eV, 8×8×8 k-points: 0.40 min on 16 virtual CPU cores (Intel(R) Xeon(R) Processor)
```
